# Powder patterns and thermal motion: EuAs3W3O18, polymorph S1

DFT here is VASP in r²SCAN+rVV10.

The nominal charges in EuAs3W3O18 are Eu +3, As +5, W +6 and O -2.

The phonons here are calculated in the learned interatomic potential that was used for the structure search.

A powder pattern is how a laboratory would recognise the phase. The lines' places follow from the cell by Bragg's law, λ = 2d sin θ, and their strengths from the structure factor F = Σ f·exp(−2π² g·U·g)·exp(2πi g·r), summed over the atoms. Here g is the reciprocal vector of length 1/d, r an atom's place, U its tensor of mean square displacements, and f its scattering strength. For X-rays f starts at the atomic number and falls with sin θ/λ, and for neutrons it's a fixed length, which doesn't grow with the atomic number. Both come from standard tables for neutral, natural atoms. The wavelength is set to λ = 1.5406 Å (copper Kα₁) throughout.

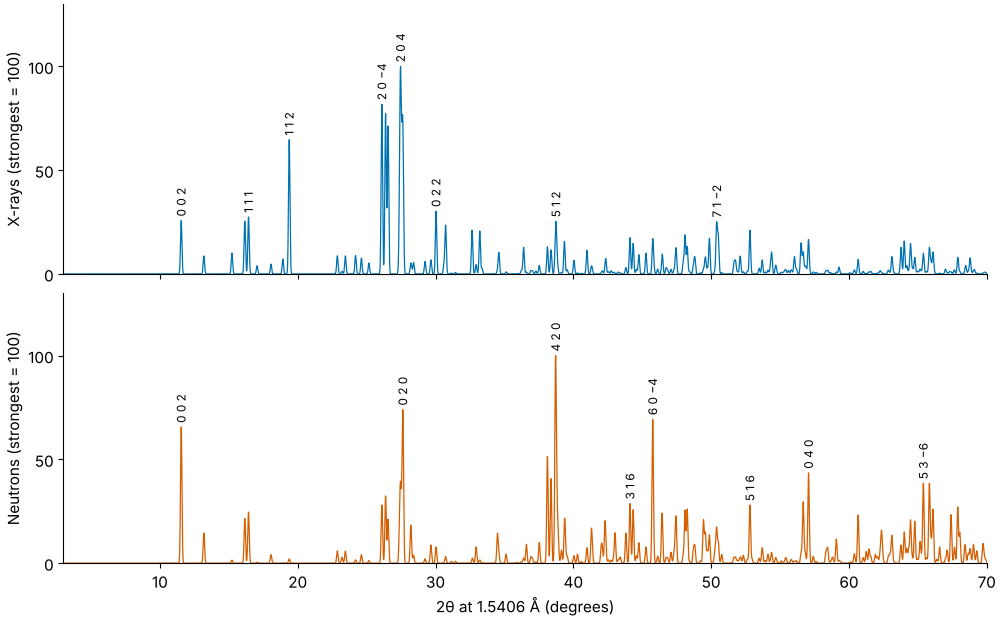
The calculated powder pattern of S1, for X-rays (top) and neutrons (bottom). Lines are given a full width of 0.12°, and some strong peaks are labelled, in the conventional cell of S1, by the reflection that adds the most at their top.

## Polymorph S1

DFT's static cell, in Cc, has a = 13.375, b = 6.435 and c = 15.305 Å, with α = 90.0°, β = 93.1° and γ = 90.0°. The thermal strain comes from the learned potential's phonons in twelve strained cells. To first order it is the elastic compliance times Σ E·γ/V, where E is a mode's energy with its zero-point part, γ its Grüneisen tensor and V the volume. At 300 K that gives 0.48%, 0.25% and 0.23% along a, b and c. The cell then has a = 13.439, b = 6.451 and c = 15.341 Å, with α = 90.0°, β = 93.3° and γ = 90.0°, which is 0.9% larger in volume. The fractional coordinates are left as DFT's.

### Thermal motion

An atom of mass m has U = Σ E·e·e*/(m·ω²), averaged over the mesh's wave vectors and summed over the branches, where E is a mode's energy with its zero-point part and e the atom's part of its eigenvector. These come from the learned potential's harmonic phonons, on a mesh of 10×8×4. A finite mesh misses a little of the longest waves' motion. At 300 K the distinct sites have the following, in Å², with B = 8π²U for the mean.

| Element and Wyckoff letter | x | y | z | Least U | Middle | Greatest | Mean U | B |
| --- | --- | --- | --- | --- | --- | --- | --- | --- |
| O a | 0.1039 | 0.2838 | 0.5638 | 0.0043 | 0.0084 | 0.0148 | 0.0092 | 0.72 |
| O a | 0.3494 | 0.7793 | 0.6955 | 0.0042 | 0.0082 | 0.0140 | 0.0088 | 0.69 |
| O a | 0.1016 | 0.7949 | 0.7939 | 0.0040 | 0.0073 | 0.0120 | 0.0078 | 0.61 |
| O a | 0.0716 | 0.6932 | 0.5366 | 0.0042 | 0.0109 | 0.0152 | 0.0101 | 0.80 |
| O a | 0.0705 | 0.1970 | 0.7848 | 0.0038 | 0.0112 | 0.0176 | 0.0109 | 0.86 |
| O a | 0.3289 | 0.1993 | 0.6425 | 0.0044 | 0.0080 | 0.0118 | 0.0081 | 0.64 |
| O a | 0.4834 | 0.0275 | 0.8687 | 0.0054 | 0.0122 | 0.0143 | 0.0106 | 0.84 |
| O a | 0.4894 | 0.4579 | 0.9572 | 0.0051 | 0.0103 | 0.0146 | 0.0100 | 0.79 |
| O a | 0.4090 | 0.9268 | 0.5319 | 0.0049 | 0.0091 | 0.0139 | 0.0093 | 0.73 |
| O a | 0.4020 | 0.4342 | 0.7838 | 0.0060 | 0.0066 | 0.0104 | 0.0077 | 0.61 |
| O a | 0.2749 | 0.0661 | 0.8044 | 0.0049 | 0.0108 | 0.0158 | 0.0105 | 0.83 |
| O a | 0.1899 | 0.4607 | 0.8785 | 0.0048 | 0.0098 | 0.0133 | 0.0093 | 0.73 |
| O a | 0.1680 | 0.9539 | 0.6514 | 0.0043 | 0.0094 | 0.0147 | 0.0095 | 0.75 |
| O a | 0.4801 | 0.4881 | 0.6418 | 0.0051 | 0.0064 | 0.0092 | 0.0069 | 0.54 |
| O a | 0.2949 | 0.5567 | 0.5482 | 0.0051 | 0.0101 | 0.0146 | 0.0099 | 0.78 |
| O a | 0.2034 | 0.4895 | 0.7069 | 0.0046 | 0.0103 | 0.0111 | 0.0087 | 0.69 |
| O a | 0.1959 | 0.0305 | 0.9693 | 0.0056 | 0.0117 | 0.0142 | 0.0105 | 0.83 |
| O a | 0.0108 | 0.5255 | 0.6866 | 0.0045 | 0.0084 | 0.0139 | 0.0089 | 0.70 |
| As a | 0.2807 | 0.0000 | 0.7018 | 0.0036 | 0.0043 | 0.0060 | 0.0046 | 0.36 |
| As a | 0.0203 | 0.9717 | 0.7510 | 0.0036 | 0.0041 | 0.0079 | 0.0052 | 0.41 |
| As a | 0.0196 | 0.4779 | 0.5790 | 0.0037 | 0.0048 | 0.0059 | 0.0048 | 0.38 |
| Eu a | 0.3404 | 0.2547 | 0.9176 | 0.0040 | 0.0059 | 0.0069 | 0.0056 | 0.44 |
| W a | 0.3187 | 0.4950 | 0.6578 | 0.0036 | 0.0037 | 0.0048 | 0.0040 | 0.32 |
| W a | 0.0856 | 0.4916 | 0.8050 | 0.0035 | 0.0040 | 0.0047 | 0.0041 | 0.32 |
| W a | 0.0919 | 0.9890 | 0.5310 | 0.0037 | 0.0041 | 0.0049 | 0.0042 | 0.33 |

| T (K) | Mean U of O | Mean U of As | Mean U of Eu | Mean U of W |
| --- | --- | --- | --- | --- |
| 0 | 0.0034 | 0.0012 | 0.0011 | 0.0008 |
| 100 | 0.0045 | 0.0020 | 0.0021 | 0.0015 |
| 200 | 0.0067 | 0.0034 | 0.0038 | 0.0028 |
| 300 | 0.0093 | 0.0049 | 0.0056 | 0.0041 |
| 400 | 0.0119 | 0.0064 | 0.0075 | 0.0054 |
| 600 | 0.0174 | 0.0095 | 0.0111 | 0.0081 |
| 900 | 0.0257 | 0.0142 | 0.0166 | 0.0121 |

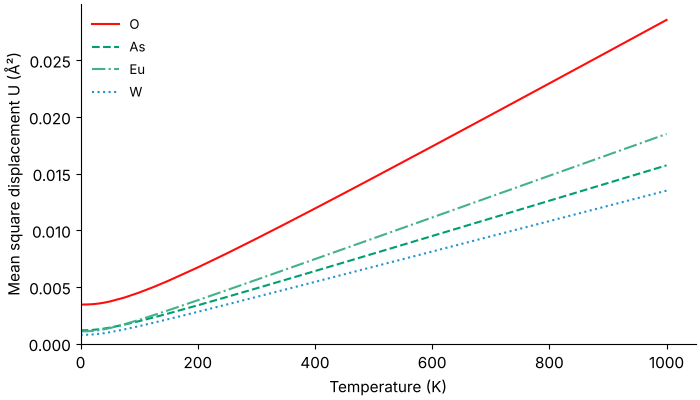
The harmonic mean square displacement along one direction in S1, averaged over directions and over each element's atoms. What remains at 0 K is zero-point motion.

### The strongest X-ray line, worked through

For 2 0 4, d = 3.2457 Å, so 2θ = 27.46° and sin θ/λ = 0.1540 per Å. Each element's sum is over its atoms in the calculated cell of 50, and holds their phases and thermal factors.

| Element | f (electrons) | Sum, real part | Imaginary part |
| --- | --- | --- | --- |
| O | 6.40 | −1.012 | 0.987 |
| As | 28.12 | −0.660 | 3.570 |
| Eu | 54.93 | −1.179 | 1.597 |
| W | 65.85 | −2.473 | 5.081 |

Adding f times each sum gives |F| = 586.3 electrons. The line's strength is |F|² times the number of equivalent reflections, 2, times the Lorentz and polarisation factor (1 + cos²2θ)/(sin²θ·cos θ) = 32.7. Neutrons have the same form without the factor 1 + cos²2θ.

### Lines

From 2θ = 3.1° to 70°, 245 distinct reflections reach 1% of the strongest for X-rays or for neutrons. These are the 150 strongest. Reflections that overlap are listed apart.

| h k l | d (Å) | 2θ (°) | Equivalents | X-ray F (electrons) | X-ray strength (strongest = 100) | Neutron F (fm) | Neutron strength (strongest = 100) |
| --- | --- | --- | --- | --- | --- | --- | --- |
| 0 0 2 | 7.6576 | 11.55 | 2 | 133.8 | 31.0 | 45.6 | 82.8 |
| 2 0 0 | 6.7083 | 13.19 | 2 | 88.9 | 10.5 | 24.5 | 18.4 |
| 1 1 0 | 5.8139 | 15.23 | 4 | 78.2 | 12.1 | 6.2 | 1.8 |
| 1 1 −1 | 5.4811 | 16.16 | 4 | 132.4 | 30.7 | 25.7 | 27.1 |
| 1 1 1 | 5.3910 | 16.43 | 4 | 139.9 | 33.1 | 27.9 | 31.1 |
| 2 0 −2 | 5.1966 | 17.05 | 2 | 77.9 | 4.8 | 5.6 | 0.6 |
| 2 0 2 | 4.9077 | 18.06 | 2 | 90.6 | 5.7 | 17.7 | 5.2 |
| 1 1 −2 | 4.6873 | 18.92 | 4 | 82.4 | 8.6 | 2.5 | 0.2 |
| 1 1 2 | 4.5758 | 19.38 | 4 | 254.6 | 78.1 | 9.4 | 2.6 |
| 1 1 −3 | 3.8845 | 22.88 | 4 | 111.1 | 10.5 | 19.0 | 7.5 |
| 0 0 4 | 3.8288 | 23.21 | 2 | 60.0 | 1.5 | 18.9 | 3.6 |
| 1 1 3 | 3.7895 | 23.46 | 4 | 113.9 | 10.5 | 19.2 | 7.3 |
| 3 1 0 | 3.6754 | 24.20 | 4 | 118.9 | 10.7 | 10.4 | 2.0 |
| 3 1 −1 | 3.6130 | 24.62 | 4 | 111.3 | 9.1 | 16.9 | 5.2 |
| 3 1 1 | 3.5361 | 25.16 | 4 | 95.3 | 6.4 | 9.4 | 1.5 |
| 2 0 −4 | 3.4110 | 26.10 | 2 | 552.1 | 98.7 | 66.2 | 35.4 |
| 3 1 −2 | 3.3765 | 26.37 | 4 | 383.3 | 93.1 | 50.7 | 40.8 |
| 4 0 0 | 3.3541 | 26.55 | 2 | 524.2 | 85.8 | 58.4 | 26.7 |
| 3 1 2 | 3.2539 | 27.39 | 4 | 221.4 | 28.7 | 34.8 | 17.9 |
| 2 0 4 | 3.2457 | 27.46 | 2 | 586.3 | 100.0 | 72.3 | 38.4 |
| 1 1 −4 | 3.2350 | 27.55 | 4 | 292.0 | 49.3 | 39.7 | 23.0 |
| 0 2 0 | 3.2256 | 27.63 | 2 | 505.4 | 73.3 | 109.1 | 86.3 |
| 1 1 4 | 3.1616 | 28.20 | 4 | 94.8 | 4.9 | 39.5 | 21.8 |
| 4 0 −2 | 3.1396 | 28.41 | 2 | 156.7 | 6.6 | 26.5 | 4.8 |
| 3 1 −3 | 3.0521 | 29.24 | 4 | 119.9 | 7.3 | 14.2 | 2.6 |
| 4 0 2 | 3.0093 | 29.66 | 2 | 182.5 | 8.2 | 41.8 | 11.1 |
| 0 2 2 | 2.9726 | 30.04 | 4 | 275.8 | 36.6 | 28.2 | 9.8 |
| 3 1 3 | 2.9180 | 30.61 | 4 | 109.1 | 5.5 | 5.5 | 0.4 |
| 2 2 0 | 2.9070 | 30.73 | 4 | 247.5 | 28.0 | 18.4 | 4.0 |
| 2 2 −2 | 2.7405 | 32.65 | 4 | 240.0 | 23.1 | 0.8 | 0.0 |
| 3 1 −4 | 2.7165 | 32.95 | 4 | 117.8 | 5.5 | 30.8 | 9.9 |
| 2 2 2 | 2.6955 | 33.21 | 4 | 254.0 | 25.0 | 13.7 | 1.9 |
| 4 0 −4 | 2.5983 | 34.49 | 2 | 95.0 | 1.6 | 60.4 | 17.5 |
| 3 1 4 | 2.5909 | 34.59 | 4 | 186.3 | 12.3 | 23.8 | 5.4 |
| 0 2 4 | 2.4668 | 36.39 | 4 | 197.6 | 12.4 | 17.8 | 2.8 |
| 4 0 4 | 2.4538 | 36.59 | 2 | 83.9 | 1.1 | 51.8 | 11.5 |
| 2 0 −6 | 2.4327 | 36.92 | 2 | 110.7 | 1.9 | 29.8 | 3.7 |
| 5 1 −2 | 2.3949 | 37.53 | 4 | 129.7 | 5.0 | 39.1 | 12.5 |
| 1 1 −6 | 2.3590 | 38.12 | 4 | 235.1 | 15.8 | 90.2 | 65.0 |
| 2 2 −4 | 2.3436 | 38.38 | 4 | 209.4 | 12.4 | 79.0 | 49.1 |
| 4 2 0 | 2.3249 | 38.70 | 4 | 248.0 | 17.0 | 113.5 | 100.0 |
| 5 1 2 | 2.3213 | 38.76 | 4 | 266.4 | 19.6 | 77.6 | 46.6 |
| 1 1 6 | 2.3160 | 38.85 | 4 | 126.7 | 4.4 | 48.4 | 18.0 |
| 4 2 −1 | 2.3124 | 38.92 | 4 | 8.4 | 0.0 | 31.3 | 7.5 |
| 3 1 5 | 2.3000 | 39.13 | 4 | 57.2 | 0.9 | 32.2 | 7.9 |
| 2 2 4 | 2.2879 | 39.35 | 4 | 265.8 | 18.8 | 46.8 | 16.5 |
| 4 2 1 | 2.2851 | 39.40 | 4 | 21.4 | 0.1 | 43.8 | 14.4 |
| 5 1 −3 | 2.2770 | 39.55 | 4 | 95.3 | 2.4 | 24.3 | 4.4 |
| 4 2 −2 | 2.2498 | 40.04 | 4 | 175.8 | 7.9 | 25.0 | 4.6 |
| 6 0 0 | 2.2361 | 40.30 | 2 | 69.2 | 0.6 | 39.0 | 5.5 |
| 4 2 2 | 2.2004 | 40.98 | 4 | 238.1 | 13.8 | 36.6 | 9.4 |
| 5 1 3 | 2.1837 | 41.31 | 4 | 127.9 | 3.9 | 52.7 | 19.2 |
| 6 0 −2 | 2.1805 | 41.37 | 2 | 115.9 | 1.6 | 35.4 | 4.3 |
| 4 2 −3 | 2.1485 | 42.02 | 4 | 32.4 | 0.2 | 35.7 | 8.5 |
| 3 1 −6 | 2.1447 | 42.10 | 4 | 87.3 | 1.7 | 34.3 | 7.8 |
| 2 2 −5 | 2.1353 | 42.29 | 4 | 73.0 | 1.2 | 57.6 | 22.0 |
| 5 1 −4 | 2.1325 | 42.35 | 4 | 191.9 | 8.3 | 32.4 | 6.9 |
| 1 3 1 | 2.1006 | 43.03 | 4 | 39.8 | 0.3 | 53.2 | 18.2 |
| 1 1 −7 | 2.0648 | 43.81 | 4 | 133.4 | 3.7 | 54.2 | 18.3 |
| 3 1 6 | 2.0515 | 44.11 | 4 | 306.1 | 19.4 | 70.7 | 30.7 |
| 1 3 −2 | 2.0509 | 44.12 | 4 | 93.5 | 1.8 | 30.4 | 5.7 |
| 1 3 2 | 2.0413 | 44.34 | 4 | 294.8 | 17.7 | 73.0 | 32.5 |
| 4 2 −4 | 2.0234 | 44.75 | 4 | 236.4 | 11.2 | 45.5 | 12.4 |
| 0 2 6 | 2.0016 | 45.27 | 4 | 248.5 | 12.0 | 40.9 | 9.9 |
| 6 0 −4 | 1.9813 | 45.76 | 2 | 452.1 | 19.4 | 172.9 | 86.2 |
| 1 3 −3 | 1.9668 | 46.11 | 4 | 122.5 | 2.8 | 27.4 | 4.3 |
| 1 3 3 | 1.9542 | 46.43 | 4 | 142.4 | 3.7 | 65.4 | 24.1 |
| 4 2 4 | 1.9529 | 46.46 | 4 | 211.8 | 8.2 | 36.1 | 7.3 |
| 3 3 −1 | 1.9287 | 47.08 | 4 | 122.5 | 2.7 | 34.8 | 6.7 |
| 3 1 −7 | 1.9204 | 47.30 | 4 | 99.2 | 1.7 | 31.2 | 5.3 |
| 3 3 1 | 1.9167 | 47.39 | 4 | 138.0 | 3.3 | 38.5 | 8.1 |
| 0 0 8 | 1.9144 | 47.45 | 2 | 392.4 | 13.5 | 94.5 | 24.2 |
| 2 2 6 | 1.8947 | 47.98 | 4 | 205.1 | 7.2 | 30.0 | 4.8 |
| 3 3 −2 | 1.8900 | 48.10 | 4 | 362.1 | 22.3 | 77.5 | 31.8 |
| 6 0 4 | 1.8842 | 48.26 | 2 | 432.7 | 15.8 | 111.3 | 32.6 |
| 3 3 2 | 1.8677 | 48.72 | 4 | 178.3 | 5.2 | 39.0 | 7.9 |
| 1 3 −4 | 1.8641 | 48.82 | 4 | 237.0 | 9.2 | 43.8 | 9.9 |
| 3 1 7 | 1.8420 | 49.44 | 4 | 133.7 | 2.9 | 71.5 | 25.8 |
| 6 2 0 | 1.8377 | 49.56 | 4 | 160.4 | 4.1 | 42.0 | 8.9 |
| 7 1 0 | 1.8373 | 49.58 | 4 | 165.8 | 4.4 | 34.7 | 6.1 |
| 7 1 −1 | 1.8362 | 49.61 | 4 | 105.8 | 1.8 | 28.3 | 4.0 |
| 1 1 −8 | 1.8320 | 49.73 | 4 | 141.8 | 3.2 | 37.8 | 7.2 |
| 5 1 −6 | 1.8271 | 49.87 | 4 | 357.3 | 20.0 | 53.4 | 14.2 |
| 7 1 −2 | 1.8094 | 50.39 | 4 | 420.7 | 27.0 | 63.6 | 19.8 |
| 6 2 −2 | 1.8065 | 50.48 | 4 | 237.4 | 8.6 | 22.1 | 2.4 |
| 1 1 8 | 1.8050 | 50.52 | 4 | 315.8 | 15.1 | 46.6 | 10.6 |
| 3 3 3 | 1.7970 | 50.77 | 4 | 71.3 | 0.8 | 32.9 | 5.2 |
| 6 2 2 | 1.7681 | 51.66 | 4 | 211.4 | 6.5 | 21.1 | 2.1 |
| 7 1 2 | 1.7646 | 51.77 | 4 | 226.4 | 7.4 | 27.6 | 3.6 |
| 4 2 −6 | 1.7541 | 52.10 | 4 | 255.6 | 9.3 | 17.9 | 1.5 |
| 3 3 −4 | 1.7468 | 52.33 | 4 | 93.9 | 1.2 | 32.4 | 4.8 |
| 5 1 6 | 1.7323 | 52.80 | 4 | 234.5 | 7.6 | 61.3 | 17.1 |
| 3 1 −8 | 1.7318 | 52.82 | 4 | 335.4 | 15.4 | 61.5 | 17.2 |
| 4 0 −8 | 1.7055 | 53.70 | 2 | 350.2 | 8.1 | 63.5 | 8.9 |
| 7 1 −4 | 1.6933 | 54.12 | 4 | 128.4 | 2.1 | 35.4 | 5.5 |
| 4 2 6 | 1.6856 | 54.39 | 4 | 291.3 | 10.9 | 35.1 | 5.3 |
| 8 0 0 | 1.6771 | 54.69 | 2 | 265.5 | 4.5 | 36.1 | 2.8 |
| 1 3 −6 | 1.6397 | 56.04 | 4 | 288.9 | 10.0 | 17.6 | 1.3 |
| 6 2 4 | 1.6270 | 56.52 | 4 | 215.7 | 5.5 | 27.7 | 3.1 |
| 5 3 2 | 1.6269 | 56.52 | 4 | 312.3 | 11.5 | 18.4 | 1.4 |
| 4 0 8 | 1.6229 | 56.67 | 2 | 438.0 | 11.2 | 131.8 | 35.2 |
| 0 4 0 | 1.6128 | 57.06 | 2 | 568.5 | 18.6 | 159.7 | 51.2 |
| 5 3 −3 | 1.6114 | 57.11 | 4 | 138.2 | 2.2 | 38.7 | 6.0 |
| 0 4 1 | 1.6039 | 57.41 | 4 | 102.2 | 1.2 | 32.3 | 4.1 |
| 2 2 8 | 1.5808 | 58.32 | 4 | 126.1 | 1.7 | 42.0 | 6.9 |
| 0 4 2 | 1.5782 | 58.43 | 4 | 76.3 | 0.6 | 36.5 | 5.1 |
| 5 3 3 | 1.5773 | 58.46 | 4 | 122.4 | 1.6 | 34.9 | 4.7 |
| 4 2 7 | 1.5625 | 59.08 | 4 | 46.4 | 0.2 | 43.7 | 7.2 |
| 3 3 −6 | 1.5624 | 59.08 | 4 | 70.6 | 0.5 | 40.7 | 6.3 |
| 3 3 6 | 1.5253 | 60.67 | 4 | 283.1 | 8.0 | 86.9 | 27.6 |
| 2 0 −10 | 1.5121 | 61.25 | 2 | 85.4 | 0.4 | 62.6 | 7.1 |
| 4 2 −8 | 1.5077 | 61.45 | 4 | 112.0 | 1.2 | 48.7 | 8.5 |
| 6 0 −8 | 1.4975 | 61.91 | 2 | 58.5 | 0.2 | 54.9 | 5.3 |
| 1 1 −10 | 1.4902 | 62.25 | 4 | 136.6 | 1.8 | 38.6 | 5.2 |
| 8 2 0 | 1.4880 | 62.35 | 4 | 87.5 | 0.7 | 70.7 | 17.5 |
| 0 4 4 | 1.4863 | 62.43 | 4 | 5.9 | 0.0 | 36.1 | 4.6 |
| 5 1 8 | 1.4773 | 62.86 | 4 | 153.9 | 2.2 | 35.1 | 4.3 |
| 1 1 10 | 1.4720 | 63.11 | 4 | 330.3 | 10.0 | 69.4 | 16.6 |
| 6 2 6 | 1.4590 | 63.74 | 4 | 157.4 | 2.2 | 34.6 | 4.1 |
| 2 4 −4 | 1.4580 | 63.78 | 4 | 394.2 | 14.0 | 48.7 | 8.0 |
| 7 1 6 | 1.4536 | 64.00 | 4 | 241.7 | 5.2 | 51.6 | 9.0 |
| 4 4 0 | 1.4535 | 64.01 | 4 | 379.5 | 12.8 | 46.4 | 7.3 |
| 4 2 8 | 1.4497 | 64.19 | 4 | 216.5 | 4.2 | 45.9 | 7.1 |
| 8 2 2 | 1.4469 | 64.33 | 4 | 105.8 | 1.0 | 40.5 | 5.5 |
| 2 4 4 | 1.4443 | 64.46 | 4 | 443.4 | 17.3 | 87.2 | 25.4 |
| 9 1 1 | 1.4384 | 64.76 | 4 | 44.6 | 0.2 | 35.4 | 4.2 |
| 3 1 −10 | 1.4381 | 64.78 | 4 | 323.7 | 9.1 | 78.6 | 20.5 |
| 7 3 0 | 1.4308 | 65.15 | 4 | 144.9 | 1.8 | 43.1 | 6.1 |
| 7 3 −1 | 1.4303 | 65.17 | 4 | 106.6 | 1.0 | 46.8 | 7.2 |
| 5 3 −6 | 1.4260 | 65.39 | 4 | 366.3 | 11.4 | 120.3 | 47.4 |
| 9 1 −3 | 1.4181 | 65.80 | 4 | 96.2 | 0.8 | 35.0 | 4.0 |
| 7 3 −2 | 1.4175 | 65.83 | 4 | 409.5 | 14.1 | 117.2 | 44.5 |
| 1 3 8 | 1.4154 | 65.94 | 4 | 270.3 | 6.1 | 51.4 | 8.6 |
| 6 0 8 | 1.4145 | 65.99 | 2 | 156.5 | 1.0 | 57.5 | 5.3 |
| 9 1 2 | 1.4126 | 66.09 | 4 | 368.8 | 11.3 | 98.9 | 31.6 |
| 2 4 −5 | 1.4035 | 66.57 | 4 | 72.1 | 0.4 | 55.4 | 9.8 |
| 7 3 −3 | 1.3934 | 67.12 | 4 | 79.2 | 0.5 | 49.5 | 7.7 |
| 2 4 5 | 1.3883 | 67.40 | 4 | 119.2 | 1.1 | 95.5 | 28.6 |
| 9 1 −4 | 1.3840 | 67.64 | 4 | 159.8 | 2.0 | 40.3 | 5.1 |
| 0 2 10 | 1.3835 | 67.67 | 4 | 74.1 | 0.4 | 40.2 | 5.1 |
| 5 3 6 | 1.3795 | 67.89 | 4 | 214.7 | 3.6 | 93.7 | 27.3 |
| 3 3 −8 | 1.3793 | 67.90 | 4 | 278.3 | 6.1 | 47.1 | 6.9 |
| 9 1 3 | 1.3768 | 68.04 | 4 | 128.2 | 1.3 | 76.4 | 18.1 |
| 7 1 7 | 1.3702 | 68.41 | 4 | 104.6 | 0.8 | 47.4 | 6.9 |
| 2 2 −10 | 1.3691 | 68.47 | 4 | 233.2 | 4.2 | 17.5 | 0.9 |
| 8 2 −5 | 1.3661 | 68.65 | 4 | 39.0 | 0.1 | 34.1 | 3.6 |
| 8 2 4 | 1.3636 | 68.79 | 4 | 241.4 | 4.5 | 24.6 | 1.8 |
| 7 3 −4 | 1.3596 | 69.02 | 4 | 117.2 | 1.0 | 59.2 | 10.7 |
| 5 3 −7 | 1.3553 | 69.27 | 4 | 83.1 | 0.5 | 50.0 | 7.6 |
| 4 2 9 | 1.3477 | 69.72 | 4 | 26.1 | 0.1 | 56.8 | 9.7 |

## Limits

Texture, absorption, anomalous scattering and diffuse scattering are left out. The neutron pattern is the nuclei's alone, with no magnetic lines. Neutrons are strongly absorbed by natural Eu, and that absorption is left out. No separate long-range electric term is added to the phonons, so the splitting of longitudinal from transverse optical modes is missing at Γ and rough near it.
